# Bound pairs of defects: Mn3Sn2SO9, polymorph S1

The nominal charges in Mn3Sn2SO9 are Mn +4, Sn +4, S -2 and O -2.

Defects of opposite charge attract, and two antisites that undo each other can sit side by side. So the cheapest neutral exchanges or pairs of vacancies were put in one cell and relaxed, the first on its chosen site and the second on the nearest site of its kind. A vacancy near its own interstitial wasn't tried. Such a pair may heal, but where it doesn't it can be much cheaper than the two apart. Such a cell is neutral, but its dipole still meets its images. That is taken away as for two point charges, of the size that the two have when apart, in the static permittivity, and half of it joins the error bar, taken at their nominal charges if those are larger.

The supercell of 90 atoms, the settings of VASP's r²SCAN+rVV10+U, the formation energy and the crystal's chemical potentials are those of the native point defects. There the perfect cell's energy was −1063.4075 eV, and the band edges gave E_v = 4.984 eV and a gap of 2.37 eV.

## The Mn-on-Sn antisite with the Sn-on-Mn antisite

The two sites are 3.18 Å apart in the perfect crystal. VASP printed this energy after each step of the relaxation, in eV, and then these last iterations.

```
   1 F= -.10608001E+04 E0= -.10608001E+04  d E =-.278847E-81  mag=     0.0043
   1 F= -.10612581E+04 E0= -.10612581E+04  d E =-.106126E+04  mag=    -0.0012
   2 F= -.10616395E+04 E0= -.10616395E+04  d E =-.106164E+04  mag=     0.0004
   3 F= -.10616685E+04 E0= -.10616685E+04  d E =-.106167E+04  mag=    -0.0000
   4 F= -.10617046E+04 E0= -.10617046E+04  d E =-.106170E+04  mag=    -0.0003
   5 F= -.10617217E+04 E0= -.10617217E+04  d E =-.106172E+04  mag=     0.0002
   6 F= -.10617360E+04 E0= -.10617360E+04  d E =-.106174E+04  mag=     0.0006
   7 F= -.10617400E+04 E0= -.10617400E+04  d E =-.106174E+04  mag=    -0.0004
   8 F= -.10617445E+04 E0= -.10617445E+04  d E =-.106174E+04  mag=    -0.0000
   9 F= -.10617444E+04 E0= -.10617444E+04  d E =-.106174E+04  mag=     0.0003
  10 F= -.10617458E+04 E0= -.10617458E+04  d E =-.106175E+04  mag=     0.0001
  11 F= -.10617463E+04 E0= -.10617463E+04  d E =-.106175E+04  mag=     0.0001
  12 F= -.10617469E+04 E0= -.10617469E+04  d E =-.106175E+04  mag=    -0.0001
  13 F= -.10617472E+04 E0= -.10617472E+04  d E =-.106175E+04  mag=    -0.0001
  14 F= -.10617474E+04 E0= -.10617474E+04  d E =-.106175E+04  mag=    -0.0001
   1 F= -.10617476E+04 E0= -.10617476E+04  d E =-.590813E-47  mag=    -0.0000

       N       E                     dE             d eps       ncg     rms          rms(c)
...
DAV:   4    -0.106174524712E+04    0.28000E-01   -0.66591E-02  2096   0.118E+00    0.409E-01
DAV:   5    -0.106174808339E+04   -0.28363E-02   -0.40124E-02  1752   0.431E-01    0.373E-01
DAV:   6    -0.106174796509E+04    0.11830E-03   -0.24389E-03  1960   0.119E-01    0.331E-01
DAV:   7    -0.106174748438E+04    0.48071E-03   -0.22439E-03  1616   0.135E-01    0.200E-01
DAV:   8    -0.106174765573E+04   -0.17135E-03   -0.19763E-03  1744   0.115E-01    0.114E-01
DAV:   9    -0.106174758876E+04    0.66973E-04   -0.47164E-04  1056   0.836E-02
   1 F= -.10617476E+04 E0= -.10617476E+04  d E =-.590813E-47  mag=    -0.0000

  free  energy   TOTEN  =     -1061.74758876 eV
  energy  without entropy=    -1061.74758876  energy(sigma->0) =    -1061.74758876
```

With the other k-point the same atoms gave this.

```
   1 F= -.10617030E+04 E0= -.10617030E+04  d E =-.144686E-13  mag=     0.0000
```

Among the native defects, the two relaxed states gave these values.

| State | E_defect − E_perfect (eV) | Far atoms' constant (V) | E_corr (eV) | E_f against the pure elements, at E_F = 0 (eV) |
|---|---|---|---|---|
| Mn-on-Sn antisite at 0 | 10.326 | 0.000 | 0.000 | −0.90 |
| Sn-on-Mn antisite at 0 | −8.308 | 0.000 | 0.000 | 2.92 |

The pair's cell lies −1061.7476 − (−1063.4075) = 1.660 eV from the perfect one, and its largest force ended at 0.024 eV/Å. The relaxation and the second sampling of k took 35 min of wall time on 16 CPU cores. Far apart the two are cheapest at charges 0 and 0, where they cost (10.326) + (0.000) + (−8.308) + (0.000) = 2.018 eV, counting each one's difference and its correction. Their binding energy is 2.018 − (1.660) = 0.36 ± 0.02 eV, where a positive value means that they attract. The error bar covers the k-points, the corrections and the three relaxations, and leaves out strain between images and the functional. An exchange adds and removes nothing, so the pair costs 1.66 eV under any conditions.

## The O-on-S antisite with the S-on-O antisite

The two sites are 1.50 Å apart in the perfect crystal. VASP printed this energy after each step of the relaxation, in eV, and then these last iterations.

```
   1 F= -.10538465E+04 E0= -.10538465E+04  d E =-.589037E-36  mag=    -0.0004
   1 F= -.10555236E+04 E0= -.10555236E+04  d E =-.105552E+04  mag=     0.0000
   2 F= -.10557919E+04 E0= -.10557919E+04  d E =-.105579E+04  mag=    -0.0005
   3 F= -.10559022E+04 E0= -.10559022E+04  d E =-.105590E+04  mag=    -0.0006
   4 F= -.10560353E+04 E0= -.10560353E+04  d E =-.105604E+04  mag=    -0.0008
   5 F= -.10563590E+04 E0= -.10563590E+04  d E =-.105636E+04  mag=     0.0001
   6 F= -.10565633E+04 E0= -.10565633E+04  d E =-.105656E+04  mag=     0.0002
   7 F= -.10567617E+04 E0= -.10567617E+04  d E =-.105676E+04  mag=     0.0003
   8 F= -.10570404E+04 E0= -.10570404E+04  d E =-.105704E+04  mag=     0.0000
   9 F= -.10572056E+04 E0= -.10572056E+04  d E =-.105721E+04  mag=    -0.0002
  10 F= -.10573515E+04 E0= -.10573515E+04  d E =-.105735E+04  mag=    -0.0001
  11 F= -.10575049E+04 E0= -.10575049E+04  d E =-.105750E+04  mag=    -0.0001
  12 F= -.10576192E+04 E0= -.10576192E+04  d E =-.105762E+04  mag=    -0.0000
  13 F= -.10577505E+04 E0= -.10577505E+04  d E =-.105775E+04  mag=     0.0000
  14 F= -.10579042E+04 E0= -.10579042E+04  d E =-.105790E+04  mag=    -0.0001
  15 F= -.10580117E+04 E0= -.10580117E+04  d E =-.105801E+04  mag=     0.0001
  16 F= -.10581226E+04 E0= -.10581226E+04  d E =-.105812E+04  mag=     0.0000
  17 F= -.10582170E+04 E0= -.10582170E+04  d E =-.105822E+04  mag=     0.0001
  18 F= -.10583201E+04 E0= -.10583201E+04  d E =-.105832E+04  mag=    -0.0000
  19 F= -.10583657E+04 E0= -.10583657E+04  d E =-.105837E+04  mag=     0.0001
  20 F= -.10584021E+04 E0= -.10584021E+04  d E =-.105840E+04  mag=     0.0001
  21 F= -.10584370E+04 E0= -.10584370E+04  d E =-.105844E+04  mag=     0.0000
  22 F= -.10584612E+04 E0= -.10584612E+04  d E =-.105846E+04  mag=    -0.0001
  23 F= -.10584785E+04 E0= -.10584785E+04  d E =-.105848E+04  mag=    -0.0000
  24 F= -.10584884E+04 E0= -.10584884E+04  d E =-.105849E+04  mag=     0.0000
  25 F= -.10584979E+04 E0= -.10584979E+04  d E =-.105850E+04  mag=     0.0000
  26 F= -.10585024E+04 E0= -.10585024E+04  d E =-.105850E+04  mag=     0.0000
  27 F= -.10585034E+04 E0= -.10585034E+04  d E =-.105850E+04  mag=    -0.0000
  28 F= -.10585082E+04 E0= -.10585082E+04  d E =-.105851E+04  mag=     0.0000
  29 F= -.10585099E+04 E0= -.10585099E+04  d E =-.105851E+04  mag=     0.0000
  30 F= -.10585125E+04 E0= -.10585125E+04  d E =-.105851E+04  mag=     0.0000
  31 F= -.10585125E+04 E0= -.10585125E+04  d E =-.105851E+04  mag=    -0.0000
  32 F= -.10585165E+04 E0= -.10585165E+04  d E =-.105852E+04  mag=     0.0000
  33 F= -.10585204E+04 E0= -.10585204E+04  d E =-.105852E+04  mag=     0.0001
  34 F= -.10585248E+04 E0= -.10585248E+04  d E =-.105852E+04  mag=     0.0000
  35 F= -.10585292E+04 E0= -.10585292E+04  d E =-.105853E+04  mag=    -0.0000
  36 F= -.10585332E+04 E0= -.10585332E+04  d E =-.105853E+04  mag=     0.0000
  37 F= -.10585364E+04 E0= -.10585364E+04  d E =-.105854E+04  mag=     0.0000
  38 F= -.10585366E+04 E0= -.10585366E+04  d E =-.105854E+04  mag=    -0.0000
  39 F= -.10585410E+04 E0= -.10585410E+04  d E =-.105854E+04  mag=     0.0000
  40 F= -.10585413E+04 E0= -.10585413E+04  d E =-.105854E+04  mag=     0.0000
  41 F= -.10585436E+04 E0= -.10585436E+04  d E =-.105854E+04  mag=     0.0000
  42 F= -.10585443E+04 E0= -.10585443E+04  d E =-.105854E+04  mag=     0.0000
   1 F= -.10585446E+04 E0= -.10585446E+04  d E =-.185639E-36  mag=     0.0000

       N       E                     dE             d eps       ncg     rms          rms(c)
...
DAV:   4    -0.105855532718E+04    0.13759E+00   -0.26612E-01  2140   0.212E+00    0.115E+00
DAV:   5    -0.105854700287E+04    0.83243E-02   -0.16955E-01  1864   0.104E+00    0.878E-01
DAV:   6    -0.105854624574E+04    0.75714E-03   -0.25212E-02  1880   0.384E-01    0.579E-01
DAV:   7    -0.105854493684E+04    0.13089E-02   -0.51336E-03  1808   0.206E-01    0.416E-01
DAV:   8    -0.105854457224E+04    0.36460E-03   -0.45436E-03  1936   0.188E-01    0.226E-01
DAV:   9    -0.105854455730E+04    0.14943E-04   -0.97970E-04  1408   0.837E-02
   1 F= -.10585446E+04 E0= -.10585446E+04  d E =-.185639E-36  mag=     0.0000

  free  energy   TOTEN  =     -1058.54455730 eV
  energy  without entropy=    -1058.54455730  energy(sigma->0) =    -1058.54455730
```

With the other k-point the same atoms gave this.

```
   1 F= -.10585160E+04 E0= -.10585160E+04  d E =-.722424E-14  mag=    -0.0000
```

Among the native defects, the two relaxed states gave these values.

| State | E_defect − E_perfect (eV) | Far atoms' constant (V) | E_corr (eV) | E_f against the pure elements, at E_F = 0 (eV) |
|---|---|---|---|---|
| O-on-S antisite at 0 | 6.767 | 0.000 | 0.000 | 4.57 |
| S-on-O antisite at 0 | 0.233 | 0.000 | 0.000 | 2.44 |

The pair's cell lies −1058.5446 − (−1063.4075) = 4.863 eV from the perfect one, and its largest force ended at 0.055 eV/Å. The relaxation and the second sampling of k took 57 min of wall time on 16 CPU cores. Far apart the two are cheapest at charges 0 and 0, where they cost (6.767) + (0.000) + (0.233) + (0.000) = 7.001 eV, counting each one's difference and its correction. Their binding energy is 7.001 − (4.863) = 2.14 ± 0.01 eV, where a positive value means that they attract. The error bar covers the k-points, the corrections and the three relaxations, and leaves out strain between images and the functional. An exchange adds and removes nothing, so the pair costs 4.86 eV under any conditions.

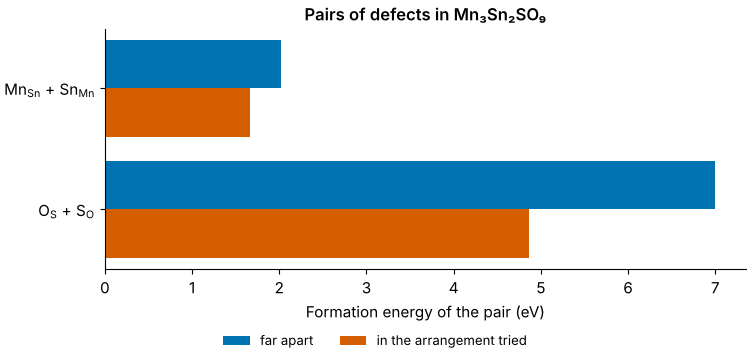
Each neutral pair's formation energy with its two defects far apart, and with the second on the nearest site of its kind to the first one's chosen site, which needn't be the closest pair in the crystal. The difference is their binding energy. A subscript is the site.

One arrangement of each pair was tried: the first defect on its chosen site, and the second on the nearest to that, which needn't be its own best. Another may bind more strongly.
